# Phonon polaritons: TaTi4NbVPS16Cl4, polymorph F1

The nominal charges in TaTi4NbVPS16Cl4 are Ta +5, Ti +4, Nb +5, V +5, P +5, S -2 and Cl -1.

## Ordering F1-1 (P1)

It stands for 92% of the polymorph at 300 K. Its modes are its own, so what follows isn't averaged with other orderings.

The modes are from r²SCAN+rVV10 with a Hubbard U of 4.44 eV on Ti and 4.55 eV on V, and the response to a field from HSE06, in our DFT code. The log of the vibrations tells of the spins and the U.

Light and a polar vibration of the same frequency mix into a phonon polariton. Its wave vector is k = 2πν√ε(ν), where ε(ν) is ε∞ plus each mode's S/(ν₀² − ν²). The strengths S follow from the Born charges and the modes, and are printed in the log of the infrared spectrum.

With ε∞ of 5.921, 7.012 and 7.506 along x, y and z, and without damping, these give the following. A dash marks a negative permittivity, at which no wave travels. Only the diagonal is used, which is approximate in a crystal of this low symmetry.

| cm⁻¹ | ε xx | ε yy | ε zz | k/2π along x, y, z's fields (cm⁻¹) |
| --- | --- | --- | --- | --- |
| 10.4 | 8.12 | 10.87 | 12.22 | 30 34 36 |
| 20.4 | 8.18 | 10.90 | 12.26 | 58 67 71 |
| 30.4 | 8.27 | 10.96 | 12.33 | 87 101 107 |
| 40.4 | 8.44 | 11.05 | 12.43 | 117 134 142 |
| 50.4 | 8.74 | 11.19 | 12.58 | 149 169 179 |
| 60.4 | 9.41 | 11.27 | 12.81 | 185 203 216 |
| 70.4 | 12.70 | 11.77 | 13.88 | 251 242 262 |
| 80.4 | 4.51 | 11.75 | 13.26 | 171 276 293 |
| 90.4 | 7.75 | 12.49 | 13.98 | 252 319 338 |
| 100.4 | 11.47 | 13.89 | 14.78 | 340 374 386 |
| 110.4 | 0.12 | 11.68 | 15.78 | 39 377 439 |
| 120.4 | 8.80 | 11.82 | 9.27 | 357 414 367 |
| 130.4 | 7.09 | 11.97 | 13.54 | 347 451 480 |
| 140.4 | 14.08 | 17.77 | 19.59 | 527 592 621 |
| 150.4 | 6.84 | 33.90 | 41.72 | 393 876 972 |
| 160.4 | 7.40 | 11.48 | 13.03 | 436 543 579 |
| 170.4 | 5.53 | 8.72 | 9.26 | 401 503 518 |
| 180.4 | 7.73 | 12.98 | 14.59 | 502 650 689 |
| 190.4 | 6.64 | 15.79 | 16.63 | 491 756 777 |
| 200.4 | 95.52 | 17.54 | 20.22 | 1959 839 901 |
| 210.4 | 7.41 | 12.44 | 12.92 | 573 742 756 |
| 220.4 | 7.29 | 21.35 | 26.69 | 595 1018 1139 |
| 230.4 | 8.77 | 49.95 | 100.18 | 682 1628 2306 |
| 240.4 | 6.53 | -26.30 | -29.48 | 614 – – |
| 250.4 | 6.31 | 5.53 | -26.97 | 629 589 – |
| 260.4 | -24.67 | -28.66 | -4.91 | – – – |
| 270.4 | 7.25 | 6.80 | 4.48 | 728 705 573 |
| 280.4 | 5.71 | 10.30 | 13.16 | 670 900 1017 |
| 290.4 | 7.47 | 4.25 | -4.52 | 794 599 – |
| 300.4 | 7.88 | 22.88 | 33.57 | 843 1437 1741 |
| 310.4 | 17.40 | 0.76 | -8.86 | 1295 271 – |
| 320.4 | -68.71 | -16.60 | -41.67 | – – – |
| 330.4 | 4.13 | -0.25 | 0.84 | 671 – 302 |
| 340.4 | 4.27 | 0.06 | 1.76 | 703 80 451 |
| 350.4 | 4.92 | 0.77 | 2.13 | 777 308 511 |
| 360.4 | 4.64 | 5.55 | 4.44 | 777 849 760 |
| 370.4 | 3.20 | 2.62 | 4.45 | 663 600 781 |
| 380.4 | 9.36 | 13.27 | 22.96 | 1164 1386 1823 |
| 390.4 | 3.90 | 3.27 | 2.29 | 771 706 590 |
| 400.4 | 4.97 | 4.55 | 4.32 | 893 854 832 |
| 410.4 | 16.36 | 5.70 | 6.05 | 1660 980 1009 |
| 420.4 | 3.84 | 14.03 | 19.11 | 824 1575 1838 |
| 430.4 | 4.36 | 38.93 | 18.16 | 898 2685 1834 |
| 440.4 | 4.63 | 6.18 | 6.43 | 948 1095 1117 |
| 450.4 | 4.82 | 3.06 | 3.41 | 989 788 831 |
| 460.4 | 4.90 | 4.32 | 4.00 | 1019 957 921 |
| 470.4 | 5.01 | 4.86 | 4.83 | 1053 1037 1034 |
| 480.4 | 5.10 | 5.14 | 5.20 | 1084 1089 1095 |
| 490.4 | 5.17 | 5.34 | 5.44 | 1115 1133 1144 |
| 500.4 | 5.22 | 5.50 | 5.63 | 1144 1173 1188 |
| 510.4 | 5.28 | 5.64 | 5.79 | 1173 1212 1229 |
| 520.4 | 5.33 | 5.77 | 5.95 | 1201 1250 1269 |
| 530.4 | 5.38 | 5.94 | 6.11 | 1230 1293 1311 |
| 540.4 | 5.45 | 6.16 | 6.29 | 1261 1341 1355 |
| 550.4 | 5.68 | 5.50 | 5.86 | 1311 1291 1332 |
| 560.4 | 5.34 | 5.76 | 6.08 | 1295 1345 1381 |
| 570.4 | 5.42 | 5.89 | 6.20 | 1328 1385 1420 |
| 580.4 | 5.46 | 5.98 | 6.29 | 1356 1419 1455 |
| 590.4 | 5.48 | 6.04 | 6.35 | 1382 1451 1488 |
| 600.4 | 5.51 | 6.09 | 6.41 | 1409 1482 1521 |
| 610.4 | 5.53 | 6.14 | 6.47 | 1435 1513 1552 |
| 620.4 | 5.55 | 6.18 | 6.52 | 1461 1543 1584 |
| 630.4 | 5.56 | 6.22 | 6.56 | 1487 1572 1614 |
| 640.4 | 5.58 | 6.25 | 6.60 | 1513 1602 1645 |
| 650.4 | 5.59 | 6.29 | 6.64 | 1538 1631 1676 |
| 660.4 | 5.61 | 6.32 | 6.67 | 1564 1660 1706 |
| 670.4 | 5.62 | 6.34 | 6.70 | 1589 1688 1736 |
| 680.4 | 5.63 | 6.37 | 6.73 | 1614 1717 1766 |
| 690.4 | 5.64 | 6.39 | 6.76 | 1640 1746 1795 |

Where some of the whole tensor's principal values are negative and others positive the crystal is hyperbolic, and guides light on cones. These are the ranges over which the number of negative values stays the same, leaving out those narrower than 3 cm⁻¹:

| From (cm⁻¹) | To (cm⁻¹) | Signs |
| --- | --- | --- |
| 307 | 312 | one principal value negative |
| 322 | 325 | one principal value negative |
| 331 | 335 | one principal value negative |
| 382 | 391 | one principal value negative |
| 421 | 424 | one principal value negative |
| 445 | 449 | one principal value negative |

A flat face binds a surface polariton near where ε rises through −1, and a small sphere resonates where it rises through −2. Taking each axis as if it were isotropic, and leaving out crossings that lie within 1 cm⁻¹ of a mode with strength along that axis:

| Axis | ε = −1 (cm⁻¹) | ε = −2 (cm⁻¹) |
| --- | --- | --- |
| x | 107, 313, 318, 339, 363, 383, 413 | 313, 318, 363, 383, 412 |
| y | 232, 241, 296, 310, 384, 422, 447 | 232, 296, 310, 340, 383, 447 |
| z | 145, 244, 315, 322, 328, 339, 356, 386, 423, 447 | 244, 314, 385, 423, 447 |

With a break of under 0.5 cm⁻¹ taken as none, the widest band in which ε is under −1 is 315.9–318.3 cm⁻¹ along x, 268.4–275.4 cm⁻¹ along y and 269.2–276.4 cm⁻¹ along z. Such a band can end within 1 cm⁻¹ of a mode, and so at a crossing that the table leaves out.

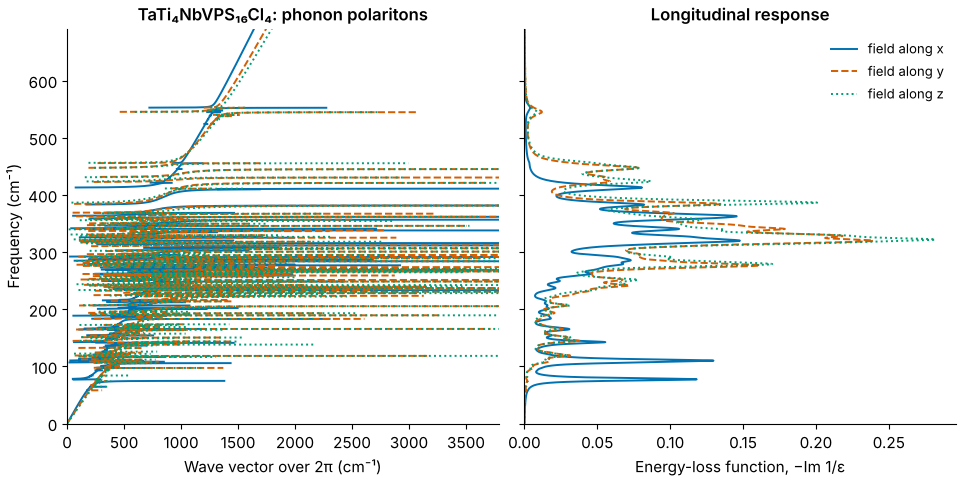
Left: the dispersion of light in ordering F1-1 (P1), without damping, for a field along each Cartesian axis. No wave travels where a curve is missing. Right: the energy-loss function with the assumed widths, which peaks at the longitudinal frequencies.

The widest ranges over which it is hyperbolic without a break, on a grid with steps of 0.12 cm⁻¹, are 307–325, 325–335 and 382–391 cm⁻¹.
